# The orderings of Co3Mo5F26 on framework F2

The nominal charges in Co3Mo5F26 are Co +2, Mo +4 and F -1. This lists ways in which its elements can be arranged on one framework, each relaxed, atoms and cell together. These energies come from a learned interatomic potential, not from DFT, and are for static structures at zero pressure.

Framework F2 was taken from state S12. In its cell of 34 atoms, Co and Mo share sites, which gives 56 arrangements. With the shared sites taken as alike it has space group Amm2, and 4 symmetry operations map the cell on itself. Symmetry leaves 17 distinct ones, and all were relaxed.

The mean cell, in Å and degrees: a 7.614, b 7.605, c 7.623, α 90.0, β 89.8, γ 83.7
Its other atoms, in fractional coordinates:
F 0.238 0.365 0.339
F 0.002 0.140 0.460
F 0.038 0.446 0.649
F 0.805 0.941 0.954
F 0.927 0.337 0.152
F 0.958 0.645 0.339
F 0.118 0.922 0.147
F 0.805 0.943 0.335
F 0.532 0.211 0.955
F 0.499 0.907 0.145
F 0.003 0.140 0.841
F 0.513 0.527 0.149
F 0.004 0.832 0.647
F 0.237 0.371 0.964
F 0.573 0.705 0.838
F 0.604 0.012 0.644
F 0.960 0.648 0.963
F 0.733 0.412 0.840
F 0.294 0.984 0.839
F 0.730 0.411 0.461
F 0.260 0.675 0.874
F 0.534 0.215 0.336
F 0.264 0.670 0.415
F 0.575 0.704 0.450
F 0.296 0.984 0.451
F 0.423 0.414 0.647
The shared sites:
1 0.550 0.959 0.894
2 0.062 0.879 0.398
3 0.985 0.394 0.901
4 0.470 0.473 0.399
5 0.064 0.877 0.896
6 0.551 0.960 0.394
7 0.472 0.470 0.897
8 0.984 0.393 0.400

Each line gives the elements on the shared sites in that order, the space group before relaxing if it isn't P1, the number of arrangements that symmetry makes the same as this one, the relaxed volume in Å³/atom, and the energy in meV per atom above the lowest state of Co3Mo5F26 that the search found. 

Mo Mo Co Co Mo Mo Mo Co, ×4, 12.87, +67.3
Mo Co Mo Co Mo Co Mo Mo, Cm, ×2, 12.82, +105.4
Co Co Co Mo Mo Mo Mo Mo, ×4, 12.82, +6.5
Co Mo Co Mo Co Mo Mo Mo, ×4, 12.80, +97.7
Co Co Mo Mo Co Mo Mo Mo, ×4, 13.16, +66.7
Mo Co Co Mo Co Mo Mo Mo, ×4, 13.16, +66.6
Mo Co Mo Co Mo Mo Mo Co, Cm, ×2, 12.86, +105.1
Co Mo Mo Co Mo Co Mo Mo, ×4, 12.85, +67.3
Mo Mo Co Co Mo Co Mo Mo, ×4, 12.87, +36.4
Co Mo Co Mo Mo Co Mo Mo, Cm, ×2, 12.76, +31.6
Mo Co Mo Co Co Mo Mo Mo, ×4, 13.11, +51.3
Co Mo Mo Co Co Mo Mo Mo, ×4, 13.00, +40.2
Mo Mo Co Co Co Mo Mo Mo, ×4, 13.00, +40.2
Mo Co Co Co Mo Mo Mo Mo, Cm, ×2, 12.92, +24.0
Co Co Mo Co Mo Mo Mo Mo, Cm, ×2, 12.92, +24.0
Mo Mo Co Mo Co Co Mo Mo, ×4, 12.84, +35.8
Co Mo Co Mo Mo Mo Mo Co, Cm, ×2, 12.77, +31.8

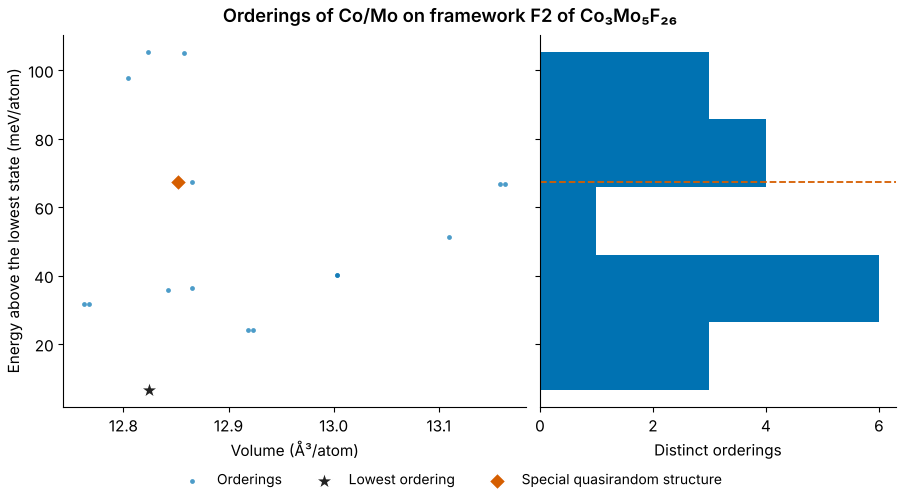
The 17 distinct orderings of Co/Mo in the 34-atom cell of framework F2 lie from +6.5 to +105.4 meV/atom once relaxed. The special quasirandom structure lies at +67.2. The mean over all arrangements is +52.6.
